# The vibrations of K16CaPb11Br32O4

The nominal charges in K16CaPb11Br32O4 are K +1, Ca +2, Pb +2, Br -1 and O -2. These are the harmonic vibrations of its low states, in a learned interatomic potential.

## S1, at 0.0 meV/atom

Harmonic phonons, in a supercell of 64 atoms: the mean frequency is 3.12 THz and the highest 16.70 THz.
This small supercell only interpolates most wave vectors, so imaginary modes in it are weak evidence of instability. They came out at q = (0, 0.5, 0.5), 0.64i THz (its cell is too large to follow); q = (0, 0.5, 0), 0.64i THz (its cell is too large to follow); q = (0.5, 0, 0.5), 0.63i THz (its cell is too large to follow); q = (0.5, 0, 0), 0.62i THz (its cell is too large to follow).
On the mesh, 0.9% of the modes came out below 0.3i THz. Imaginary modes count as real in what follows.
The zero-point energy is 19.4 meV/atom. The vibrational free energy is -72.0 meV/atom at 300 K and -475.4 at 900 K, with entropies of 5.89 and 9.14 k per atom.

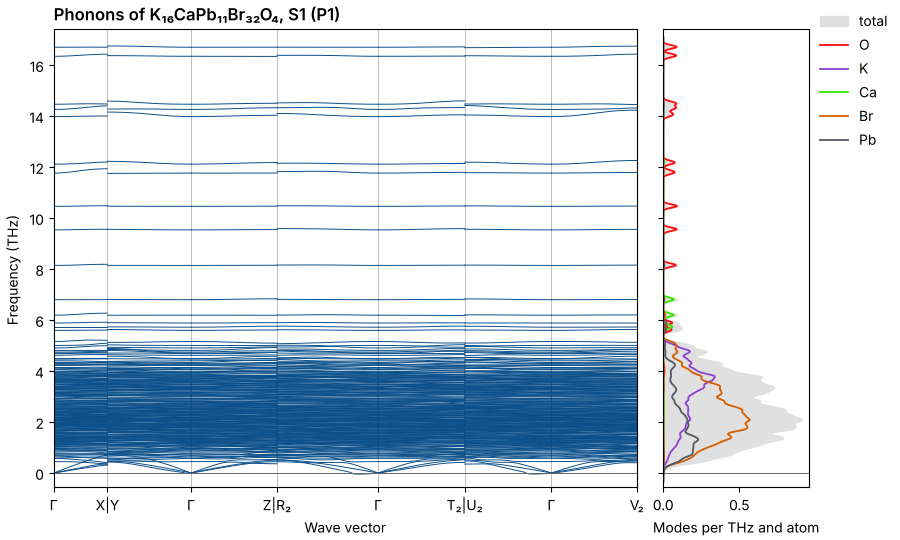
The phonon dispersion of S1, the lowest state, and its density of states by element, from finite displacements in a supercell of 512 atoms in the learned potential, with no splitting of longitudinal and transverse optical modes at Γ. No branch is imaginary by more than 0.1i THz. The search's smaller supercell had given 0.64i THz at q = (0, 0.5, 0.5), which this one doesn't bear out. The top tenth of the frequency range, which ends near 16.8 THz, is 97% O by kinetic energy, and the lowest 15% of the modes are 51% Br and 36% Pb.

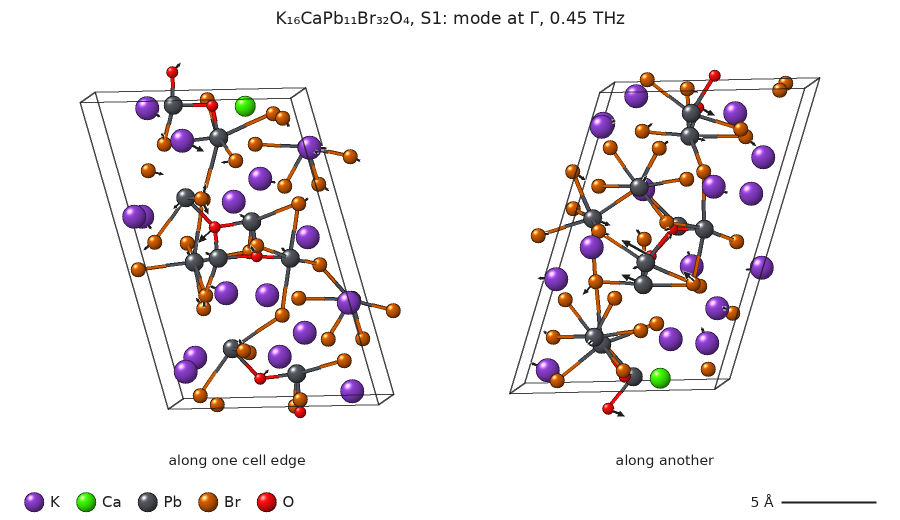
The lowest optical mode at Γ, in S1: 0.45 THz (15 cm⁻¹). By kinetic energy it is 46% Pb and 39% Br. The arrows give the atoms' displacements, much enlarged and seen along two edges of the cell. Those under 15% of the largest are left out.

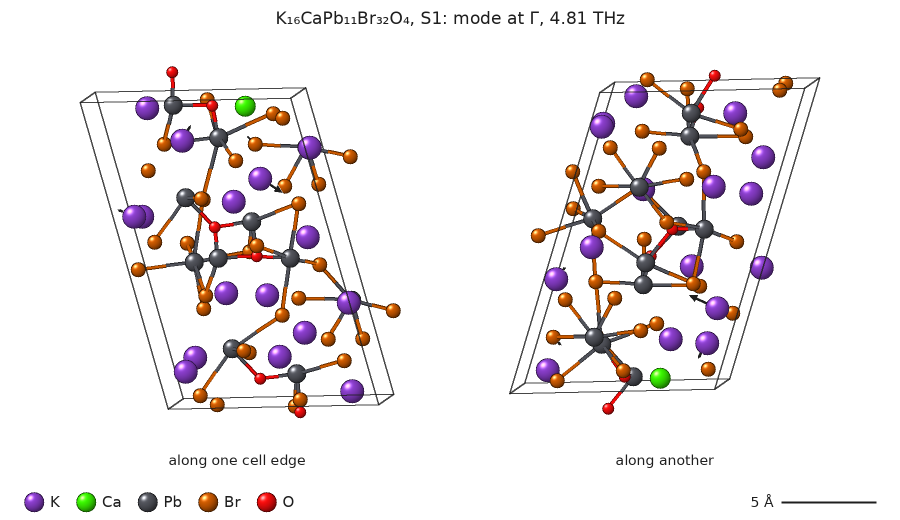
The mode at Γ in which K carries most of the motion, in S1: 4.81 THz (160 cm⁻¹). By kinetic energy it is 77% K and 21% Br. The arrows give the atoms' displacements, much enlarged and seen along two edges of the cell. Those under 15% of the largest are left out.

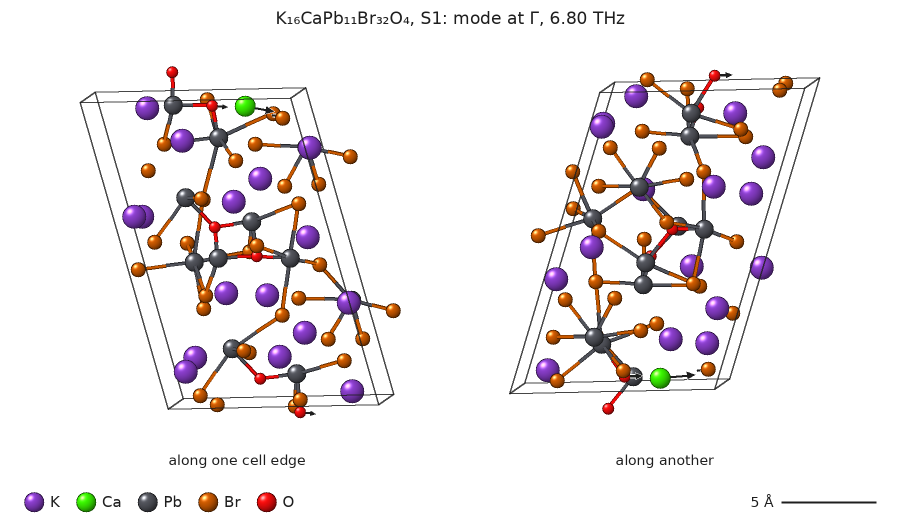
The mode at Γ in which Ca carries most of the motion, in S1: 6.80 THz (227 cm⁻¹). By kinetic energy it is 77% Ca. The arrows give the atoms' displacements, much enlarged and seen along two edges of the cell. Those under 15% of the largest are left out.

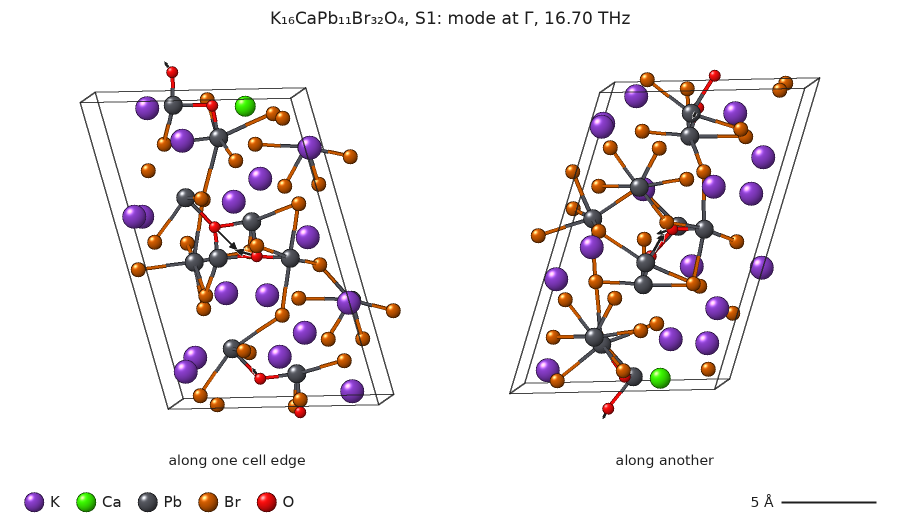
The highest mode at Γ, in S1: 16.70 THz (557 cm⁻¹). By kinetic energy it is 97% O. The arrows give the atoms' displacements, much enlarged and seen along two edges of the cell. Those under 15% of the largest are left out.

## S145, at +7.8 meV/atom

Harmonic phonons, in a supercell of 64 atoms: the mean frequency is 3.17 THz and the highest 15.81 THz.
This small supercell only interpolates most wave vectors, so imaginary modes in it are weak evidence of instability. They came out at q = (0.5, 0.5, 0.5), 0.74i THz (its cell is too large to follow); q = (0.5, 0.5, 0), 0.72i THz (its cell is too large to follow); q = (0.5, 0, 0), 0.60i THz (its cell is too large to follow); q = (0.5, 0, 0.5), 0.55i THz (its cell is too large to follow).
On the mesh, 0.9% of the modes came out below 0.3i THz. Imaginary modes count as real in what follows.
The zero-point energy is 19.7 meV/atom. The vibrational free energy is -71.8 meV/atom at 300 K and -474.9 at 900 K, with entropies of 5.89 and 9.14 k per atom.

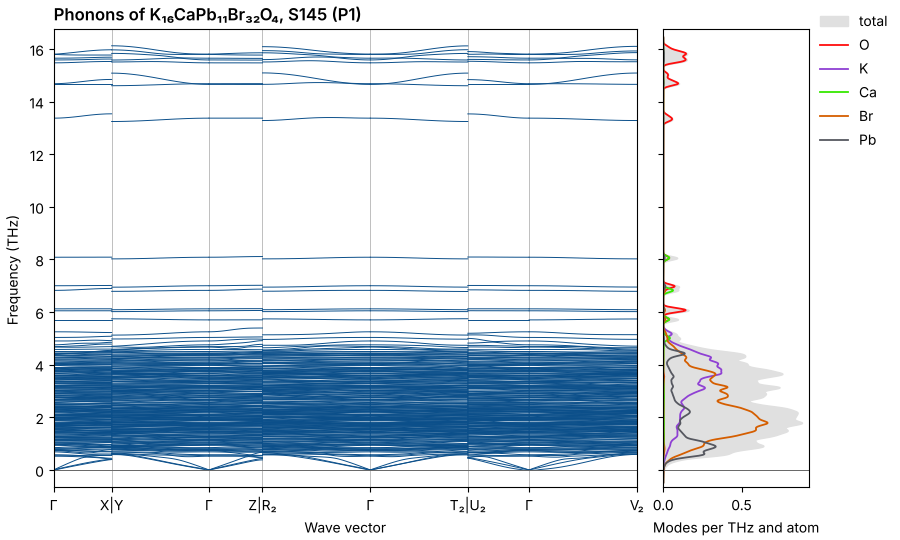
The phonon dispersion of S145, at +7.8 meV/atom, and its density of states by element, from finite displacements in a supercell of 512 atoms in the learned potential, with no splitting of longitudinal and transverse optical modes at Γ. No branch is imaginary. The search's smaller supercell had given 0.74i THz at q = (0.5, 0.5, 0.5), which this one doesn't bear out. The top tenth of the frequency range, which ends near 16.1 THz, is 95% O by kinetic energy, and the lowest 15% of the modes are 48% Pb and 42% Br.
